# Local structure and the atoms' vibrations: Mg5Zn8Sn5O4F28, polymorph F1

The nominal charges in Mg5Zn8Sn5O4F28 are Mg +2, Zn +2, Sn +2, O -2 and F -1.

The phonons here are calculated in the learned interatomic potential that was used for the structure search.

Total scattering and X-ray absorption fine structure see distances between atoms, blurred by vibration. Neighbours tend to move together, so the blur is less than their separate motions would give. For two atoms joined by the unit vector d, the mean square relative displacement is σ² = d·U₁·d + d·U₂·d − 2⟨(d·u₁)(d·u₂)⟩, where U is an atom's own mean square displacement and the last term is summed over all the phonons with their phases.

Polymorph F1's values are those of ordering F1-1 (P1, 50 atoms) alone. It stands for 100% of the weight at 300 K, which is its own and that of any other orderings that weren't calculated and are assigned to it. It is periodic, so disorder among the sites isn't included.

## Polymorph F1

The phonons are the learned potential's, from a supercell of 3400 atoms and a mesh of 10×6×6 wave vectors. Distances are those of its static structure, with no thermal expansion.

### Near contacts

Each row is a set of contacts that symmetry makes equal, in the first shell of its two elements. Two elements are listed if their shortest distance is within 1.25 times the larger of their nearest-neighbour distances. A shell ends at the widest gap in their distances that begins within 1.35 times the shortest. σ² is in Å². The last column is the share of the two atoms' separate motion at 300 K that their moving together removes.

| Pair | Length (Å) | In the primitive cell | σ² at 20 K | σ² at 100 K | σ² at 200 K | σ² at 300 K | σ² at 450 K | σ² at 600 K | Correlation |
| --- | --- | --- | --- | --- | --- | --- | --- | --- | --- |
| Zn–O | 1.924 | 1 | 0.0026 | 0.0027 | 0.0030 | 0.0036 | 0.0046 | 0.0057 | 74% |
| Zn–O | 1.931 | 1 | 0.0026 | 0.0027 | 0.0031 | 0.0036 | 0.0047 | 0.0059 | 82% |
| Zn–O | 1.946 | 1 | 0.0028 | 0.0030 | 0.0036 | 0.0044 | 0.0058 | 0.0074 | 84% |
| Zn–O | 2.000 | 1 | 0.0031 | 0.0033 | 0.0039 | 0.0049 | 0.0065 | 0.0083 | 71% |
| Zn–O | 2.003 | 1 | 0.0033 | 0.0036 | 0.0045 | 0.0057 | 0.0077 | 0.0099 | 82% |
| Zn–O | 2.029 | 1 | 0.0032 | 0.0035 | 0.0042 | 0.0053 | 0.0072 | 0.0092 | 66% |
| Zn–O | 2.047 | 1 | 0.0034 | 0.0037 | 0.0046 | 0.0058 | 0.0079 | 0.0101 | 69% |
| Zn–O | 2.065 | 1 | 0.0036 | 0.0040 | 0.0051 | 0.0066 | 0.0091 | 0.0117 | 61% |
| Sn–O | 2.091 | 1 | 0.0026 | 0.0027 | 0.0031 | 0.0037 | 0.0049 | 0.0062 | 80% |
| Sn–O | 2.093 | 1 | 0.0027 | 0.0028 | 0.0032 | 0.0039 | 0.0051 | 0.0064 | 84% |
| Sn–O | 2.102 | 1 | 0.0027 | 0.0030 | 0.0036 | 0.0045 | 0.0060 | 0.0076 | 80% |
| Sn–O | 2.118 | 1 | 0.0027 | 0.0029 | 0.0034 | 0.0042 | 0.0056 | 0.0071 | 82% |
| Sn–O | 2.142 | 1 | 0.0029 | 0.0032 | 0.0039 | 0.0048 | 0.0065 | 0.0084 | 76% |
| Sn–O | 2.192 | 1 | 0.0033 | 0.0035 | 0.0043 | 0.0055 | 0.0075 | 0.0096 | 70% |
| Sn–O | 2.223 | 1 | 0.0038 | 0.0042 | 0.0055 | 0.0072 | 0.0100 | 0.0130 | 69% |
| Mg–F | 1.902 | 1 | 0.0032 | 0.0032 | 0.0035 | 0.0040 | 0.0051 | 0.0064 | 73% |
| Mg–F | 1.929 | 1 | 0.0035 | 0.0036 | 0.0040 | 0.0048 | 0.0062 | 0.0079 | 74% |
| Mg–F | 1.942 | 1 | 0.0035 | 0.0035 | 0.0040 | 0.0048 | 0.0062 | 0.0078 | 68% |
| Mg–F | 1.945 | 1 | 0.0036 | 0.0037 | 0.0041 | 0.0049 | 0.0064 | 0.0081 | 68% |
| Mg–F | 1.949 | 1 | 0.0036 | 0.0037 | 0.0041 | 0.0050 | 0.0065 | 0.0082 | 75% |
| Mg–F | 1.953 | 1 | 0.0036 | 0.0037 | 0.0042 | 0.0051 | 0.0067 | 0.0084 | 69% |
| Mg–F | 1.955 | 1 | 0.0037 | 0.0038 | 0.0043 | 0.0052 | 0.0068 | 0.0086 | 68% |
| Mg–F | 1.956 | 1 | 0.0036 | 0.0037 | 0.0043 | 0.0052 | 0.0068 | 0.0086 | 69% |
| Mg–F | 1.960 | 1 | 0.0037 | 0.0037 | 0.0042 | 0.0050 | 0.0066 | 0.0083 | 63% |
| Mg–F | 1.960 | 1 | 0.0037 | 0.0039 | 0.0045 | 0.0054 | 0.0072 | 0.0091 | 70% |
| Mg–F | 1.963 | 1 | 0.0036 | 0.0038 | 0.0044 | 0.0053 | 0.0070 | 0.0089 | 72% |
| Mg–F | 1.969 | 1 | 0.0038 | 0.0039 | 0.0045 | 0.0055 | 0.0072 | 0.0092 | 61% |
| Mg–F | 1.975 | 1 | 0.0039 | 0.0041 | 0.0047 | 0.0058 | 0.0078 | 0.0099 | 69% |
| Mg–F | 1.975 | 1 | 0.0040 | 0.0042 | 0.0049 | 0.0061 | 0.0081 | 0.0104 | 66% |
| Mg–F | 1.976 | 1 | 0.0040 | 0.0042 | 0.0048 | 0.0060 | 0.0080 | 0.0102 | 66% |
| Mg–F | 1.982 | 1 | 0.0039 | 0.0040 | 0.0046 | 0.0057 | 0.0076 | 0.0096 | 67% |
| Mg–F | 1.997 | 1 | 0.0040 | 0.0041 | 0.0048 | 0.0060 | 0.0080 | 0.0102 | 56% |
| Mg–F | 2.003 | 1 | 0.0042 | 0.0043 | 0.0052 | 0.0064 | 0.0087 | 0.0111 | 67% |
| Mg–F | 2.004 | 1 | 0.0042 | 0.0044 | 0.0052 | 0.0064 | 0.0087 | 0.0111 | 69% |
| Mg–F | 2.005 | 1 | 0.0041 | 0.0043 | 0.0050 | 0.0063 | 0.0084 | 0.0108 | 60% |
| Mg–F | 2.010 | 1 | 0.0042 | 0.0044 | 0.0053 | 0.0066 | 0.0089 | 0.0114 | 62% |
| Mg–F | 2.011 | 1 | 0.0047 | 0.0051 | 0.0064 | 0.0082 | 0.0113 | 0.0146 | 72% |
| Mg–F | 2.017 | 1 | 0.0044 | 0.0046 | 0.0055 | 0.0070 | 0.0095 | 0.0122 | 60% |
| Mg–F | 2.037 | 1 | 0.0046 | 0.0049 | 0.0060 | 0.0076 | 0.0105 | 0.0135 | 68% |
| Mg–F | 2.039 | 1 | 0.0046 | 0.0048 | 0.0059 | 0.0075 | 0.0103 | 0.0133 | 55% |
| Mg–F | 2.042 | 1 | 0.0050 | 0.0058 | 0.0077 | 0.0101 | 0.0142 | 0.0185 | 54% |
| Mg–F | 2.047 | 1 | 0.0046 | 0.0049 | 0.0061 | 0.0078 | 0.0108 | 0.0139 | 44% |
| Mg–F | 2.048 | 1 | 0.0048 | 0.0051 | 0.0064 | 0.0082 | 0.0113 | 0.0146 | 59% |
| Mg–F | 2.055 | 1 | 0.0046 | 0.0050 | 0.0063 | 0.0081 | 0.0111 | 0.0144 | 57% |
| Mg–F | 2.067 | 1 | 0.0050 | 0.0054 | 0.0070 | 0.0091 | 0.0127 | 0.0165 | 49% |
| Zn–F | 1.897 | 1 | 0.0025 | 0.0026 | 0.0029 | 0.0034 | 0.0044 | 0.0055 | 80% |
| Zn–F | 1.914 | 1 | 0.0027 | 0.0028 | 0.0032 | 0.0040 | 0.0052 | 0.0066 | 74% |
| Zn–F | 1.915 | 1 | 0.0026 | 0.0026 | 0.0029 | 0.0035 | 0.0046 | 0.0058 | 76% |
| Zn–F | 1.940 | 1 | 0.0028 | 0.0029 | 0.0034 | 0.0041 | 0.0055 | 0.0069 | 77% |
| Zn–F | 1.958 | 1 | 0.0029 | 0.0031 | 0.0037 | 0.0046 | 0.0061 | 0.0078 | 72% |
| Zn–F | 1.979 | 1 | 0.0030 | 0.0032 | 0.0040 | 0.0051 | 0.0070 | 0.0090 | 68% |
| Zn–F | 1.982 | 1 | 0.0030 | 0.0032 | 0.0038 | 0.0048 | 0.0065 | 0.0083 | 69% |
| Zn–F | 1.982 | 1 | 0.0030 | 0.0032 | 0.0040 | 0.0050 | 0.0068 | 0.0088 | 67% |
| Zn–F | 1.983 | 1 | 0.0032 | 0.0034 | 0.0041 | 0.0053 | 0.0072 | 0.0092 | 72% |
| Zn–F | 1.983 | 1 | 0.0032 | 0.0033 | 0.0040 | 0.0051 | 0.0069 | 0.0089 | 72% |
| Zn–F | 1.984 | 1 | 0.0032 | 0.0034 | 0.0041 | 0.0052 | 0.0071 | 0.0092 | 73% |
| Zn–F | 1.984 | 1 | 0.0031 | 0.0033 | 0.0040 | 0.0050 | 0.0068 | 0.0087 | 79% |
| Zn–F | 2.007 | 1 | 0.0032 | 0.0034 | 0.0042 | 0.0053 | 0.0072 | 0.0093 | 63% |
| Zn–F | 2.014 | 1 | 0.0033 | 0.0035 | 0.0044 | 0.0056 | 0.0077 | 0.0099 | 69% |
| Zn–F | 2.018 | 1 | 0.0035 | 0.0037 | 0.0047 | 0.0060 | 0.0083 | 0.0107 | 70% |
| Zn–F | 2.039 | 1 | 0.0035 | 0.0039 | 0.0050 | 0.0066 | 0.0092 | 0.0119 | 66% |
| Zn–F | 2.042 | 1 | 0.0040 | 0.0044 | 0.0059 | 0.0078 | 0.0110 | 0.0143 | 67% |
| Zn–F | 2.053 | 1 | 0.0038 | 0.0041 | 0.0054 | 0.0072 | 0.0100 | 0.0130 | 62% |
| Zn–F | 2.055 | 1 | 0.0040 | 0.0045 | 0.0061 | 0.0082 | 0.0115 | 0.0150 | 76% |
| Zn–F | 2.060 | 1 | 0.0038 | 0.0043 | 0.0057 | 0.0075 | 0.0105 | 0.0137 | 66% |
| Zn–F | 2.074 | 1 | 0.0039 | 0.0043 | 0.0058 | 0.0076 | 0.0108 | 0.0140 | 58% |
| Zn–F | 2.074 | 1 | 0.0041 | 0.0047 | 0.0066 | 0.0088 | 0.0125 | 0.0163 | 54% |
| Zn–F | 2.076 | 1 | 0.0044 | 0.0050 | 0.0070 | 0.0095 | 0.0135 | 0.0177 | 60% |
| Zn–F | 2.089 | 1 | 0.0042 | 0.0047 | 0.0065 | 0.0087 | 0.0123 | 0.0161 | 56% |
| Zn–F | 2.096 | 1 | 0.0044 | 0.0049 | 0.0068 | 0.0091 | 0.0130 | 0.0170 | 59% |
| Zn–F | 2.123 | 1 | 0.0047 | 0.0056 | 0.0081 | 0.0112 | 0.0160 | 0.0210 | 59% |
| Zn–F | 2.127 | 1 | 0.0045 | 0.0051 | 0.0072 | 0.0097 | 0.0139 | 0.0181 | 48% |
| Zn–F | 2.143 | 1 | 0.0050 | 0.0062 | 0.0092 | 0.0127 | 0.0184 | 0.0241 | 54% |
| Zn–F | 2.150 | 1 | 0.0047 | 0.0056 | 0.0081 | 0.0111 | 0.0159 | 0.0209 | 53% |
| Zn–F | 2.150 | 1 | 0.0047 | 0.0056 | 0.0081 | 0.0111 | 0.0159 | 0.0209 | 45% |
| Zn–F | 2.165 | 1 | 0.0049 | 0.0062 | 0.0094 | 0.0131 | 0.0190 | 0.0250 | 37% |
| Zn–F | 2.183 | 1 | 0.0052 | 0.0065 | 0.0097 | 0.0136 | 0.0196 | 0.0258 | 36% |
| Zn–F | 2.214 | 1 | 0.0057 | 0.0077 | 0.0121 | 0.0170 | 0.0248 | 0.0328 | 39% |
| Zn–F | 2.244 | 1 | 0.0070 | 0.0121 | 0.0209 | 0.0303 | 0.0447 | 0.0592 | 1% |
| Zn–F | 2.250 | 1 | 0.0060 | 0.0087 | 0.0140 | 0.0200 | 0.0292 | 0.0386 | 15% |
| Zn–F | 2.274 | 1 | 0.0069 | 0.0098 | 0.0162 | 0.0232 | 0.0340 | 0.0450 | 22% |
| Sn–F | 2.068 | 1 | 0.0025 | 0.0026 | 0.0030 | 0.0036 | 0.0048 | 0.0061 | 84% |
| Sn–F | 2.091 | 1 | 0.0027 | 0.0028 | 0.0033 | 0.0042 | 0.0056 | 0.0072 | 88% |
| Sn–F | 2.154 | 1 | 0.0031 | 0.0032 | 0.0040 | 0.0052 | 0.0071 | 0.0092 | 79% |
| Sn–F | 2.161 | 1 | 0.0034 | 0.0038 | 0.0049 | 0.0065 | 0.0091 | 0.0119 | 72% |
| Sn–F | 2.207 | 1 | 0.0038 | 0.0046 | 0.0066 | 0.0089 | 0.0128 | 0.0167 | 63% |
| Sn–F | 2.273 | 1 | 0.0038 | 0.0044 | 0.0061 | 0.0083 | 0.0118 | 0.0154 | 64% |
| Sn–F | 2.289 | 1 | 0.0056 | 0.0094 | 0.0160 | 0.0231 | 0.0340 | 0.0450 | 23% |
| Sn–F | 2.311 | 1 | 0.0043 | 0.0053 | 0.0078 | 0.0107 | 0.0154 | 0.0202 | 54% |
| Sn–F | 2.391 | 1 | 0.0078 | 0.0150 | 0.0268 | 0.0392 | 0.0582 | 0.0772 | 0% |
| Sn–F | 2.492 | 1 | 0.0078 | 0.0142 | 0.0253 | 0.0369 | 0.0547 | 0.0726 | −8% |
| Sn–F | 2.494 | 1 | 0.0056 | 0.0074 | 0.0118 | 0.0168 | 0.0245 | 0.0324 | 38% |

Where a shell is narrow, a measurement sees its thermal σ² and the static variance of its lengths added together. By kind, and split at any gap of over 0.2 Å, these are:

| Pair | Contacts in the primitive cell | Mean length (Å) | Static variance (Å²) | Thermal σ² at 20 K (Å²) | At 300 K | Range of lengths (Å) | Range of σ² at 300 K |
| --- | --- | --- | --- | --- | --- | --- | --- |
| Zn–O | 8 | 1.993 | 0.0025 | 0.0031 | 0.0050 | 1.924 to 2.065 | 0.0036 to 0.0066 |
| Sn–O | 7 | 2.137 | 0.0023 | 0.0030 | 0.0048 | 2.091 to 2.223 | 0.0037 to 0.0072 |
| Mg–F | 30 | 1.989 | 0.0017 | 0.0041 | 0.0063 | 1.902 to 2.067 | 0.0040 to 0.0101 |
| Zn–F | 36 | 2.062 | 0.0095 | 0.0040 | 0.0091 | 1.897 to 2.274 | 0.0034 to 0.0303 |
| Sn–F | 11 | 2.266 | 0.0198 | 0.0046 | 0.0149 | 2.068 to 2.494 | 0.0036 to 0.0392 |

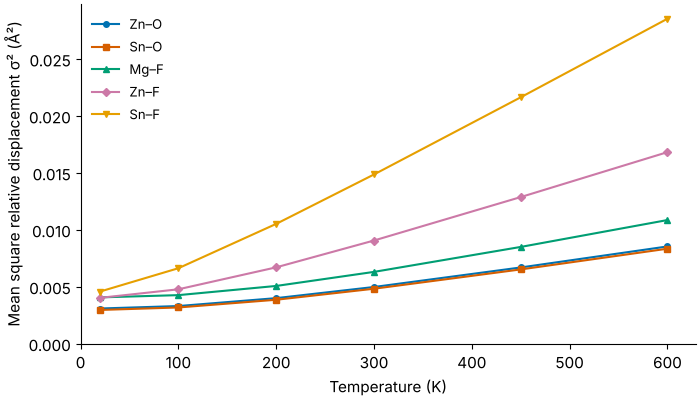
The mean σ² of each kind of near contact in F1. A stiff bond has a small value that rises slowly.

### Pair distribution

Every pair within 13.5 Å adds a Gaussian of variance σ² at its distance. With ρᵢⱼ(r) the pairs of two elements per Å and per atom, each counted from both of its atoms, ρ the atoms per Å³ and w an element's weight, G(r) = Σ wᵢ·wⱼ·ρᵢⱼ(r)/(⟨w⟩²·r) − 4πr·ρ. Here ρ = 1/12.807. For X-rays w is taken as the atomic number, and for neutrons it is the natural element's scattering length in pymatgen's table. At 300 K, in 1/Å²:

| r (Å) | X-rays | neutrons |
| --- | --- | --- |
| 1.20 | −1.18 | −1.18 |
| 1.30 | −1.28 | −1.28 |
| 1.40 | −1.37 | −1.37 |
| 1.50 | −1.47 | −1.47 |
| 1.60 | −1.57 | −1.57 |
| 1.70 | −1.66 | −1.66 |
| 1.80 | −1.45 | −1.30 |
| 1.90 | 0.64 | 1.75 |
| 2.00 | 2.43 | 3.87 |
| 2.10 | 2.02 | 2.23 |
| 2.20 | 0.15 | −0.10 |
| 2.30 | −1.13 | −1.30 |
| 2.40 | −1.67 | −1.61 |
| 2.50 | −1.72 | −1.14 |
| 2.60 | −1.48 | 0.01 |
| 2.70 | −1.20 | 1.15 |
| 2.80 | −1.12 | 1.41 |
| 2.90 | −1.25 | 0.87 |
| 3.00 | −1.27 | 0.20 |
| 3.10 | −0.62 | −0.17 |
| 3.20 | 0.88 | −0.28 |
| 3.30 | 2.09 | −0.38 |
| 3.40 | 1.69 | −0.50 |
| 3.50 | 1.51 | −0.23 |
| 3.60 | 2.07 | 0.22 |
| 3.70 | 2.25 | 0.44 |
| 3.80 | 1.76 | 0.36 |
| 3.90 | 0.70 | 0.06 |
| 4.00 | 0.11 | −0.22 |
| 4.10 | 0.00 | −0.43 |
| 4.20 | −0.11 | −0.45 |
| 4.30 | −0.27 | −0.31 |
| 4.40 | −0.25 | −0.06 |
| 4.50 | −0.10 | 0.19 |
| 4.60 | −0.04 | 0.36 |
| 4.70 | −0.20 | 0.44 |
| 4.80 | −0.40 | 0.39 |
| 4.90 | −0.51 | 0.22 |
| 5.00 | −0.67 | −0.04 |
| 5.10 | −1.00 | −0.34 |
| 5.20 | −1.27 | −0.45 |
| 5.30 | −1.22 | −0.21 |
| 5.40 | −1.01 | 0.16 |
| 5.50 | −0.80 | 0.32 |
| 5.60 | −0.51 | 0.28 |
| 5.70 | −0.22 | 0.05 |
| 5.80 | −0.17 | −0.34 |
| 5.90 | −0.34 | −0.64 |
| 6.00 | −0.41 | −0.71 |
| 6.10 | −0.11 | −0.59 |
| 6.20 | 0.54 | −0.31 |
| 6.30 | 1.24 | 0.09 |
| 6.40 | 1.79 | 0.50 |
| 6.50 | 1.75 | 0.61 |
| 6.60 | 1.08 | 0.27 |
| 6.70 | 0.67 | −0.02 |
| 6.80 | 0.74 | −0.03 |
| 6.90 | 0.71 | 0.05 |
| 7.00 | 0.35 | 0.12 |
| 7.10 | −0.07 | 0.21 |
| 7.20 | −0.29 | 0.32 |
| 7.30 | −0.29 | 0.40 |
| 7.40 | −0.32 | 0.39 |
| 7.50 | −0.60 | 0.21 |
| 7.60 | −0.95 | −0.02 |
| 7.70 | −0.99 | −0.12 |
| 7.80 | −0.61 | −0.07 |
| 7.90 | 0.00 | 0.04 |
| 8.00 | 0.43 | 0.06 |

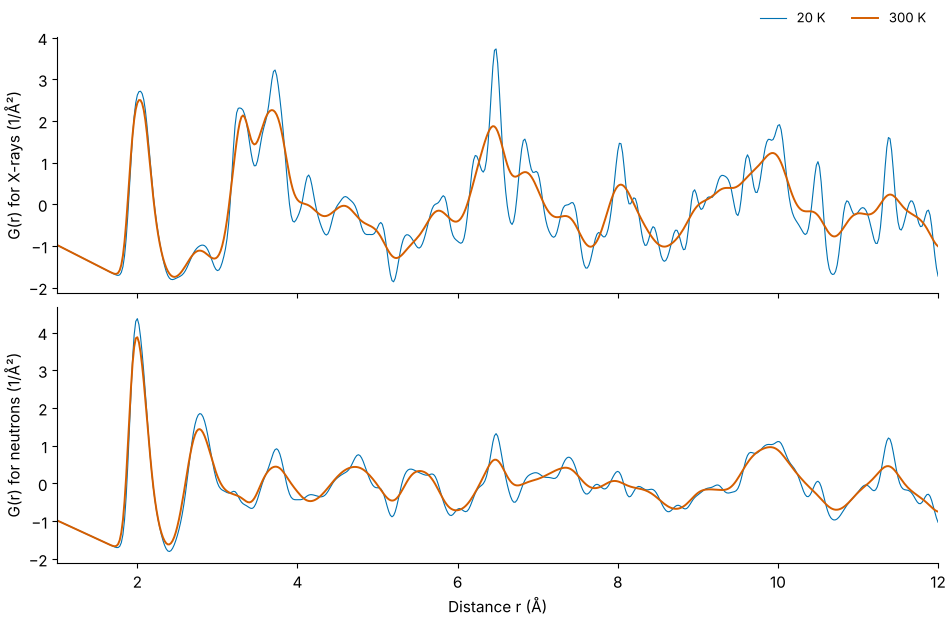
The reduced pair distribution function of F1 at 20 and 300 K, weighted for X-rays and for neutrons. The peaks' widths come from harmonic vibration alone, with no instrument's blur.

### Kinetic energies and isotopes

An atom's kinetic energy K is half of its share of every mode's energy, and its mean force constant is its mass times its mean square angular frequency. K exceeds the classical 3kT/2 by an amount that, when hot, goes as the force constant over the mass, so among one element's sites the stiffest draws the heavy isotopes most. Modes too soft to count elsewhere are given their classical energy here. For a nominal isotope one unit heavier than the element's mean mass m, whether or not it has one, ln β = (K/kT − 3/2)/(m + 1), to first order in the mass. For the first site below at 300 K that is (54.892/25.852 − 1.5)/(16.00 + 1) = 36.67×10⁻³. Between two phases at equilibrium the difference of their 1000 ln β is the vibrational part of the fractionation, per thousand. In the heaviest elements the nucleus's size matters more.

| Element | Atoms | Nearest neighbour (Å) | K at 20 K (meV) | K at 300 K | K at 600 K | Force constant (N/m) | 1000 ln β at 300 K | At 600 K |
| --- | --- | --- | --- | --- | --- | --- | --- | --- |
| O | 1 | 1.931 | 43.729 | 54.892 | 86.211 | 225 | 36.67 | 9.85 |
| O | 1 | 2.000 | 41.733 | 53.532 | 85.433 | 205 | 33.57 | 8.96 |
| O | 1 | 1.946 | 37.630 | 51.857 | 84.570 | 183 | 29.76 | 7.98 |
| O | 1 | 1.924 | 41.108 | 53.268 | 85.313 | 202 | 32.97 | 8.83 |
| F | 1 | 1.953 | 26.846 | 46.090 | 81.406 | 118 | 14.14 | 3.72 |
| F | 1 | 1.982 | 27.328 | 45.958 | 81.306 | 115 | 13.89 | 3.63 |
| F | 1 | 1.915 | 26.623 | 46.170 | 81.458 | 120 | 14.30 | 3.77 |
| F | 1 | 2.047 | 25.337 | 44.802 | 80.674 | 95 | 11.65 | 3.02 |
| F | 1 | 1.949 | 28.142 | 46.347 | 81.518 | 121 | 14.64 | 3.83 |
| F | 1 | 2.004 | 27.917 | 46.050 | 81.342 | 116 | 14.07 | 3.66 |
| F | 1 | 1.960 | 28.340 | 46.302 | 81.482 | 120 | 14.55 | 3.80 |
| F | 1 | 1.958 | 27.684 | 46.178 | 81.426 | 118 | 14.31 | 3.74 |
| F | 1 | 1.984 | 25.009 | 45.216 | 80.922 | 103 | 12.45 | 3.26 |
| F | 1 | 2.053 | 27.402 | 45.787 | 81.194 | 111 | 13.56 | 3.52 |
| F | 1 | 1.969 | 27.674 | 45.954 | 81.294 | 114 | 13.88 | 3.62 |
| F | 1 | 1.902 | 25.305 | 45.416 | 81.045 | 107 | 12.84 | 3.37 |
| F | 1 | 1.963 | 29.808 | 47.196 | 81.975 | 135 | 16.28 | 4.27 |
| F | 1 | 1.983 | 24.919 | 45.169 | 80.898 | 102 | 12.36 | 3.23 |
| F | 1 | 1.945 | 27.280 | 45.984 | 81.327 | 115 | 13.94 | 3.65 |
| F | 1 | 2.042 | 24.665 | 44.814 | 80.689 | 96 | 11.67 | 3.03 |
| F | 1 | 1.975 | 24.842 | 45.057 | 80.836 | 100 | 12.15 | 3.17 |
| F | 1 | 1.984 | 26.231 | 45.393 | 80.997 | 105 | 12.80 | 3.33 |
| F | 1 | 1.942 | 29.010 | 46.907 | 81.830 | 131 | 15.72 | 4.13 |
| F | 1 | 1.940 | 26.166 | 45.424 | 81.019 | 106 | 12.86 | 3.35 |
| F | 1 | 2.011 | 24.496 | 44.482 | 80.501 | 90 | 11.03 | 2.85 |
| F | 1 | 1.914 | 24.809 | 44.938 | 80.769 | 98 | 11.91 | 3.11 |
| F | 1 | 2.005 | 26.681 | 45.531 | 81.067 | 107 | 13.06 | 3.40 |
| F | 1 | 1.983 | 25.562 | 45.449 | 81.040 | 107 | 12.90 | 3.37 |
| F | 1 | 2.042 | 20.456 | 42.989 | 79.727 | 66 | 8.15 | 2.10 |
| F | 1 | 2.003 | 26.974 | 45.720 | 81.168 | 110 | 13.43 | 3.49 |
| F | 1 | 1.897 | 25.614 | 45.600 | 81.139 | 110 | 13.20 | 3.47 |
| F | 1 | 1.997 | 27.009 | 45.683 | 81.150 | 110 | 13.36 | 3.48 |
| Mg | 1 | 1.929 | 31.542 | 47.827 | 82.296 | 186 | 13.83 | 3.62 |
| Mg | 1 | 1.953 | 32.855 | 48.559 | 82.698 | 202 | 14.95 | 3.93 |
| Mg | 1 | 1.949 | 33.016 | 48.694 | 82.776 | 205 | 15.16 | 3.99 |
| Mg | 1 | 1.902 | 31.760 | 48.145 | 82.490 | 194 | 14.32 | 3.77 |
| Mg | 1 | 1.945 | 32.341 | 48.249 | 82.526 | 195 | 14.48 | 3.80 |
| Zn | 1 | 1.958 | 17.385 | 42.020 | 79.223 | 175 | 1.89 | 0.49 |
| Zn | 1 | 2.007 | 16.540 | 41.626 | 79.015 | 153 | 1.66 | 0.43 |
| Zn | 1 | 1.984 | 17.683 | 42.034 | 79.227 | 175 | 1.90 | 0.49 |
| Zn | 1 | 1.979 | 17.042 | 42.009 | 79.221 | 174 | 1.88 | 0.49 |
| Zn | 1 | 1.897 | 17.083 | 42.223 | 79.343 | 188 | 2.01 | 0.52 |
| Zn | 1 | 1.914 | 16.427 | 41.974 | 79.218 | 175 | 1.86 | 0.48 |
| Zn | 1 | 1.915 | 17.297 | 42.079 | 79.261 | 179 | 1.92 | 0.50 |
| Zn | 1 | 1.931 | 16.860 | 41.981 | 79.213 | 174 | 1.87 | 0.48 |
| Sn | 1 | 2.068 | 11.426 | 40.485 | 78.434 | 167 | 0.55 | 0.14 |
| Sn | 1 | 2.091 | 11.377 | 40.460 | 78.423 | 165 | 0.54 | 0.14 |
| Sn | 1 | 2.102 | 11.407 | 40.433 | 78.407 | 162 | 0.53 | 0.14 |
| Sn | 1 | 2.091 | 11.651 | 40.572 | 78.481 | 176 | 0.58 | 0.15 |
| Sn | 1 | 2.093 | 12.687 | 40.722 | 78.556 | 190 | 0.63 | 0.16 |

## Limits

As a test, six supercells were drawn from the harmonic phonons' own distribution of displacements, with zero-point motion. This is the rms force that the harmonic constants miss in them, as a share of the whole, at the first of 100, 300 and 600 K where it passes 40%. The test's supercell is smaller than the phonons', and has harmonic constants of its own. A large share need not shift an element's mean frequency much.

| T (K) | All atoms of F1 | O | F | Mg | Zn | Sn |
| --- | --- | --- | --- | --- | --- | --- |
| 300 | 39% | 29% | 40% | 32% | 45% | 43% |
| 600 | 56% | 39% | 56% | 42% | 60% | 67% |

The motion is harmonic, so the peaks are symmetric. These values have no error bar of their own. In F1 56% of the rms force at 600 K isn't harmonic, so its values at that temperature and above are rough. For Zn in F1 45% of the rms force isn't harmonic at 300 K, so that element's motion is rough from there. No separate long-range electric term is added to the phonons, so the splitting of longitudinal from transverse optical modes is missing at Γ and rough near it.
